# Powder patterns and thermal motion: K2Rb2AgHgAs6S18, polymorph F1

DFT here is VASP in r²SCAN+rVV10.

The nominal charges in K2Rb2AgHgAs6S18 are K +1, Rb +1, Ag +1, Hg +1, As +5 and S -2.

The phonons here are calculated in the learned interatomic potential that was used for the structure search.

A powder pattern is how a laboratory would recognise the phase. The lines' places follow from the cell by Bragg's law, λ = 2d sin θ, and their strengths from the structure factor F = Σ f·exp(−2π² g·U·g)·exp(2πi g·r), summed over the atoms. Here g is the reciprocal vector of length 1/d, r an atom's place, U its tensor of mean square displacements, and f its scattering strength. For X-rays f starts at the atomic number and falls with sin θ/λ, and for neutrons it's a fixed length, which doesn't grow with the atomic number. Both come from standard tables for neutral, natural atoms. The wavelength is set to λ = 1.5406 Å (copper Kα₁) throughout.

Polymorph F1 is an ensemble of orderings. Patterns were simulated for ordering F1-1 (P1, 60 atoms) and ordering F1-16 (P1, 60 atoms), which stand for 80% and 20% of its weight at 300 K, each for itself and for any uncalculated orderings that are assigned to it. The drawn pattern is their sum with those weights. Each is a periodic ordering, so disorder within a crystal isn't included.

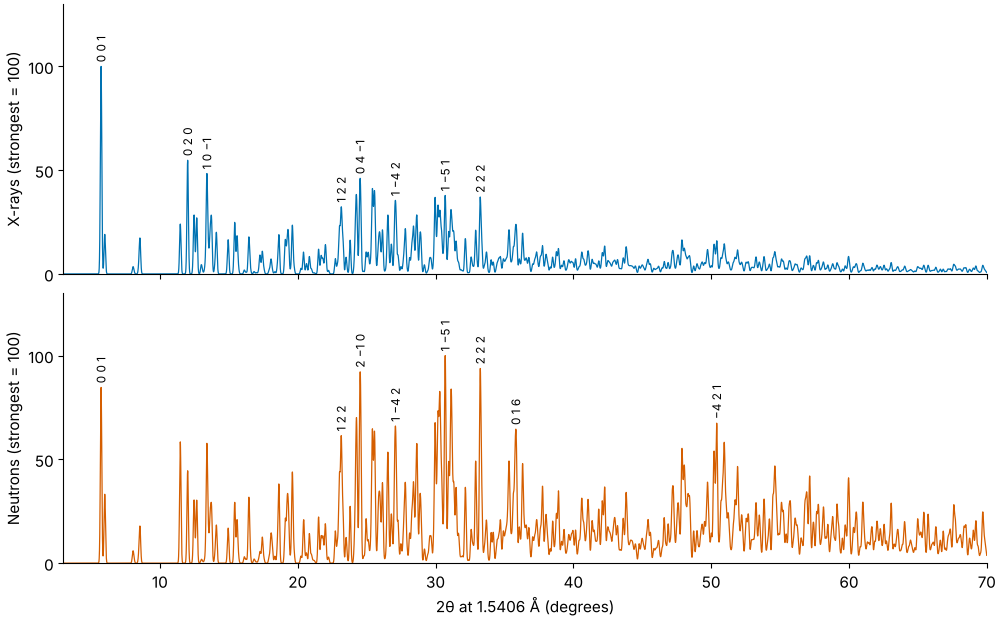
The calculated powder pattern of ordering F1-1 and ordering F1-16, added by their weights as separate crystallites, for X-rays (top) and neutrons (bottom). Lines are given a full width of 0.12°, and some strong peaks are labelled, in the conventional cell of ordering F1-1, by the reflection that adds the most at their top.

## Ordering F1-1

DFT's static cell, in P1, has a = 7.162, b = 14.943 and c = 15.328 Å, with α = 92.8°, β = 93.2° and γ = 101.4°. The thermal strain comes from the learned potential's phonons in twelve strained cells. To first order it is the elastic compliance times Σ E·γ/V, where E is a mode's energy with its zero-point part, γ its Grüneisen tensor and V the volume. At 300 K that gives 1.28%, 0.84% and 0.84% along a, b and c. The cell then has a = 7.254, b = 15.068 and c = 15.457 Å, with α = 92.8°, β = 93.1° and γ = 101.9°, which is 2.8% larger in volume. The fractional coordinates are left as DFT's.

### Thermal motion

An atom of mass m has U = Σ E·e·e*/(m·ω²), averaged over the mesh's wave vectors and summed over the branches, where E is a mode's energy with its zero-point part and e the atom's part of its eigenvector. These come from the learned potential's harmonic phonons, on a mesh of 10×6×4. A finite mesh misses a little of the longest waves' motion. At 300 K the distinct sites have the following, in Å², with B = 8π²U for the mean.

| Element and Wyckoff letter | x | y | z | Least U | Middle | Greatest | Mean U | B |
| --- | --- | --- | --- | --- | --- | --- | --- | --- |
| S a | 0.6459 | 0.0075 | 0.8061 | 0.0216 | 0.0268 | 0.0360 | 0.0281 | 2.22 |
| S a | 0.3439 | 0.0541 | 0.2566 | 0.0237 | 0.0276 | 0.0607 | 0.0373 | 2.95 |
| S a | 0.5667 | 0.1597 | 0.9465 | 0.0202 | 0.0271 | 0.0349 | 0.0274 | 2.16 |
| S a | 0.4005 | 0.8278 | 0.0033 | 0.0224 | 0.0273 | 0.0597 | 0.0364 | 2.88 |
| S a | 0.6876 | 0.9602 | 0.3985 | 0.0181 | 0.0285 | 0.0327 | 0.0265 | 2.09 |
| S a | 0.1843 | 0.9429 | 0.6785 | 0.0212 | 0.0244 | 0.0461 | 0.0305 | 2.41 |
| S a | 0.3515 | 0.7560 | 0.6243 | 0.0189 | 0.0208 | 0.0324 | 0.0240 | 1.90 |
| S a | 0.3976 | 0.8275 | 0.5117 | 0.0181 | 0.0208 | 0.0260 | 0.0216 | 1.71 |
| S a | 0.4596 | 0.8806 | 0.1306 | 0.0209 | 0.0337 | 0.0730 | 0.0426 | 3.36 |
| S a | 0.5078 | 0.0914 | 0.5777 | 0.0209 | 0.0297 | 0.0320 | 0.0275 | 2.17 |
| S a | 0.6492 | 0.2197 | 0.0702 | 0.0246 | 0.0282 | 0.0443 | 0.0323 | 2.55 |
| S a | 0.5259 | 0.1482 | 0.4581 | 0.0243 | 0.0269 | 0.0456 | 0.0323 | 2.55 |
| S a | 0.3067 | 0.2821 | 0.7428 | 0.0190 | 0.0243 | 0.0452 | 0.0295 | 2.33 |
| S a | 0.9966 | 0.3633 | 0.1836 | 0.0247 | 0.0411 | 0.0458 | 0.0372 | 2.94 |
| S a | 0.2050 | 0.4596 | 0.8681 | 0.0246 | 0.0313 | 0.0555 | 0.0371 | 2.93 |
| S a | 0.0426 | 0.1385 | 0.9255 | 0.0207 | 0.0340 | 0.0353 | 0.0300 | 2.37 |
| S a | 0.3484 | 0.2989 | 0.3476 | 0.0227 | 0.0332 | 0.0855 | 0.0471 | 3.72 |
| S a | 0.7645 | 0.3852 | 0.6236 | 0.0190 | 0.0306 | 0.0552 | 0.0349 | 2.76 |
| S a | 0.0337 | 0.1151 | 0.5863 | 0.0225 | 0.0332 | 0.0462 | 0.0340 | 2.68 |
| S a | 0.0500 | 0.1837 | 0.4728 | 0.0217 | 0.0314 | 0.0586 | 0.0373 | 2.94 |
| S a | 0.1188 | 0.1922 | 0.0521 | 0.0218 | 0.0342 | 0.0379 | 0.0313 | 2.47 |
| S a | 0.1803 | 0.4710 | 0.5325 | 0.0188 | 0.0242 | 0.0295 | 0.0242 | 1.91 |
| S a | 0.2914 | 0.5210 | 0.9910 | 0.0215 | 0.0367 | 0.0576 | 0.0386 | 3.05 |
| S a | 0.3460 | 0.6037 | 0.3208 | 0.0194 | 0.0219 | 0.0524 | 0.0313 | 2.47 |
| S a | 0.0801 | 0.7467 | 0.8460 | 0.0259 | 0.0452 | 0.0486 | 0.0399 | 3.15 |
| S a | 0.6381 | 0.6260 | 0.1263 | 0.0210 | 0.0474 | 0.0867 | 0.0517 | 4.08 |
| S a | 0.9265 | 0.8687 | 0.0032 | 0.0211 | 0.0290 | 0.0348 | 0.0283 | 2.24 |
| S a | 0.6763 | 0.4223 | 0.8560 | 0.0216 | 0.0262 | 0.0353 | 0.0277 | 2.19 |
| S a | 0.1089 | 0.7666 | 0.2917 | 0.0175 | 0.0294 | 0.0420 | 0.0297 | 2.34 |
| S a | 0.5130 | 0.5816 | 0.7109 | 0.0176 | 0.0250 | 0.0503 | 0.0310 | 2.45 |
| S a | 0.7523 | 0.5182 | 0.4637 | 0.0181 | 0.0220 | 0.0308 | 0.0236 | 1.86 |
| S a | 0.8449 | 0.5624 | 0.3460 | 0.0218 | 0.0228 | 0.0510 | 0.0319 | 2.52 |
| S a | 0.7554 | 0.4822 | 0.9799 | 0.0202 | 0.0274 | 0.0382 | 0.0286 | 2.26 |
| S a | 0.8218 | 0.7351 | 0.6191 | 0.0200 | 0.0243 | 0.0321 | 0.0255 | 2.01 |
| S a | 0.9892 | 0.9190 | 0.1314 | 0.0250 | 0.0307 | 0.0433 | 0.0330 | 2.61 |
| S a | 0.8734 | 0.7957 | 0.5029 | 0.0213 | 0.0262 | 0.0290 | 0.0255 | 2.01 |
| K a | 0.2386 | 0.9687 | 0.8789 | 0.0243 | 0.0337 | 0.0376 | 0.0319 | 2.52 |
| K a | 0.0192 | 0.5752 | 0.7010 | 0.0294 | 0.0410 | 0.0582 | 0.0429 | 3.38 |
| K a | 0.6750 | 0.7705 | 0.2887 | 0.0263 | 0.0430 | 0.0563 | 0.0419 | 3.31 |
| K a | 0.0721 | 0.5905 | 0.1533 | 0.0281 | 0.0407 | 0.0748 | 0.0479 | 3.78 |
| As a | 0.2971 | 0.0008 | 0.1224 | 0.0198 | 0.0308 | 0.0494 | 0.0333 | 2.63 |
| As a | 0.2056 | 0.0023 | 0.5510 | 0.0210 | 0.0223 | 0.0268 | 0.0234 | 1.84 |
| As a | 0.7060 | 0.9123 | 0.5299 | 0.0183 | 0.0204 | 0.0257 | 0.0215 | 1.69 |
| As a | 0.7481 | 0.0476 | 0.9447 | 0.0230 | 0.0253 | 0.0285 | 0.0256 | 2.02 |
| As a | 0.9449 | 0.3105 | 0.0496 | 0.0246 | 0.0264 | 0.0341 | 0.0284 | 2.24 |
| As a | 0.8793 | 0.3896 | 0.4929 | 0.0194 | 0.0211 | 0.0297 | 0.0234 | 1.85 |
| As a | 0.3611 | 0.2614 | 0.4859 | 0.0183 | 0.0259 | 0.0390 | 0.0277 | 2.19 |
| As a | 0.3730 | 0.3437 | 0.8769 | 0.0197 | 0.0277 | 0.0395 | 0.0290 | 2.29 |
| As a | 0.6008 | 0.6053 | 0.9866 | 0.0258 | 0.0283 | 0.0391 | 0.0311 | 2.45 |
| As a | 0.5222 | 0.6474 | 0.5840 | 0.0189 | 0.0257 | 0.0262 | 0.0236 | 1.86 |
| As a | 0.1283 | 0.6673 | 0.3923 | 0.0183 | 0.0238 | 0.0277 | 0.0233 | 1.84 |
| As a | 0.0861 | 0.7468 | 0.9868 | 0.0280 | 0.0315 | 0.0416 | 0.0337 | 2.66 |
| Rb a | 0.8854 | 0.1258 | 0.2565 | 0.0430 | 0.0660 | 0.0755 | 0.0615 | 4.86 |
| Rb a | 0.8008 | 0.2258 | 0.7526 | 0.0246 | 0.0435 | 0.0519 | 0.0400 | 3.16 |
| Rb a | 0.5027 | 0.4023 | 0.1635 | 0.0295 | 0.0461 | 0.0810 | 0.0522 | 4.12 |
| Rb a | 0.6102 | 0.7779 | 0.8210 | 0.0228 | 0.0352 | 0.0410 | 0.0330 | 2.60 |
| Ag a | 0.8836 | 0.9736 | 0.7150 | 0.0215 | 0.0407 | 0.1044 | 0.0555 | 4.38 |
| Ag a | 0.3434 | 0.9071 | 0.3384 | 0.0284 | 0.0318 | 0.0495 | 0.0366 | 2.89 |
| Hg a | 0.4091 | 0.4137 | 0.6478 | 0.0203 | 0.0328 | 0.0454 | 0.0328 | 2.59 |
| Hg a | 0.3333 | 0.4576 | 0.3782 | 0.0215 | 0.0325 | 0.0454 | 0.0331 | 2.62 |

| T (K) | Mean U of S | Mean U of K | Mean U of As | Mean U of Rb | Mean U of Ag | Mean U of Hg |
| --- | --- | --- | --- | --- | --- | --- |
| 0 | 0.0041 | 0.0052 | 0.0027 | 0.0041 | 0.0035 | 0.0022 |
| 100 | 0.0116 | 0.0146 | 0.0094 | 0.0160 | 0.0157 | 0.0112 |
| 200 | 0.0217 | 0.0277 | 0.0181 | 0.0312 | 0.0308 | 0.0220 |
| 300 | 0.0321 | 0.0411 | 0.0270 | 0.0467 | 0.0461 | 0.0330 |
| 400 | 0.0426 | 0.0546 | 0.0359 | 0.0621 | 0.0613 | 0.0439 |
| 600 | 0.0636 | 0.0817 | 0.0537 | 0.0931 | 0.0919 | 0.0658 |
| 900 | 0.0952 | 0.1224 | 0.0805 | 0.1396 | 0.1378 | 0.0987 |

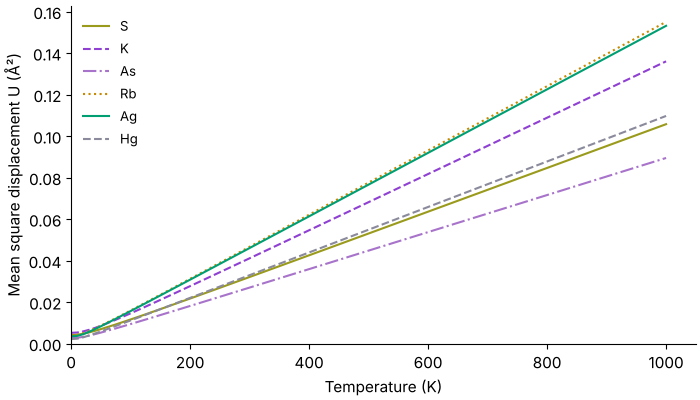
The harmonic mean square displacement along one direction in ordering F1-1, averaged over directions and over each element's atoms. What remains at 0 K is zero-point motion.

### The strongest X-ray line, worked through

For 0 0 1, d = 15.4055 Å, so 2θ = 5.73° and sin θ/λ = 0.0325 per Å. Each element's sum is over its atoms in the calculated cell of 60, and holds their phases and thermal factors.

| Element | f (electrons) | Sum, real part | Imaginary part |
| --- | --- | --- | --- |
| S | 15.78 | −0.842 | −0.838 |
| K | 18.63 | 0.750 | 0.149 |
| As | 32.68 | −0.251 | −0.449 |
| Rb | 36.53 | 0.921 | −0.049 |
| Ag | 46.63 | −0.743 | −0.123 |
| Hg | 79.50 | −1.316 | −0.108 |

Adding f times each sum gives |F| = 120.4 electrons. The line's strength is |F|² times the number of equivalent reflections, 2, times the Lorentz and polarisation factor (1 + cos²2θ)/(sin²θ·cos θ) = 797.0. Neutrons have the same form without the factor 1 + cos²2θ.

### Lines

From 2θ = 3.1° to 70°, 1102 distinct reflections reach 1% of the strongest for X-rays or for neutrons. These are the 150 strongest. Reflections that overlap are listed apart.

| h k l | d (Å) | 2θ (°) | Equivalents | X-ray F (electrons) | X-ray strength (strongest = 100) | Neutron F (fm) | Neutron strength (strongest = 100) |
| --- | --- | --- | --- | --- | --- | --- | --- |
| 0 0 1 | 15.4055 | 5.73 | 2 | 120.4 | 100.0 | 17.4 | 100.0 |
| 0 1 0 | 14.7175 | 6.00 | 2 | 54.5 | 18.7 | 11.4 | 38.8 |
| 0 1 1 | 10.3291 | 8.55 | 2 | 81.6 | 20.5 | 13.0 | 25.2 |
| 0 0 2 | 7.7028 | 11.48 | 2 | 118.8 | 24.0 | 29.1 | 69.7 |
| 0 2 0 | 7.3588 | 12.02 | 2 | 192.2 | 57.4 | 27.2 | 55.7 |
| 1 0 0 | 7.0839 | 12.49 | 2 | 147.1 | 31.1 | 23.9 | 39.8 |
| 1 −1 0 | 6.9779 | 12.68 | 2 | 147.2 | 30.2 | 24.2 | 39.6 |
| 1 0 −1 | 6.6014 | 13.40 | 2 | 210.5 | 55.2 | 35.9 | 78.3 |
| 0 2 1 | 6.4867 | 13.64 | 2 | 136.3 | 22.3 | 23.0 | 30.9 |
| −1 1 1 | 6.4417 | 13.74 | 2 | 146.5 | 25.4 | 22.8 | 29.9 |
| 1 −1 1 | 6.2742 | 14.10 | 2 | 126.7 | 18.0 | 20.1 | 22.1 |
| 1 1 0 | 5.9181 | 14.96 | 2 | 135.5 | 18.3 | 21.4 | 22.4 |
| 1 −2 0 | 5.7372 | 15.43 | 2 | 173.0 | 28.0 | 29.3 | 39.5 |
| 1 1 −1 | 5.6771 | 15.60 | 2 | 156.9 | 22.5 | 26.0 | 30.5 |
| −1 2 1 | 5.3850 | 16.45 | 2 | 115.2 | 10.9 | 25.2 | 25.7 |
| 1 −1 2 | 5.0836 | 17.43 | 2 | 136.0 | 13.5 | 22.6 | 18.5 |
| 0 1 3 | 4.7583 | 18.63 | 2 | 184.5 | 21.6 | 41.3 | 54.0 |
| 1 2 0 | 4.6419 | 19.10 | 2 | 169.5 | 17.3 | 29.6 | 26.5 |
| −1 2 2 | 4.6118 | 19.23 | 2 | 123.5 | 9.1 | 28.8 | 24.7 |
| 1 −2 2 | 4.5906 | 19.32 | 2 | 130.3 | 10.0 | 24.9 | 18.3 |
| 1 1 2 | 4.5231 | 19.61 | 2 | 223.8 | 28.6 | 47.2 | 64.1 |
| 1 2 1 | 4.3477 | 20.41 | 2 | 150.4 | 11.9 | 25.7 | 17.6 |
| 0 2 −3 | 4.3383 | 20.45 | 2 | 59.9 | 1.9 | 25.4 | 17.0 |
| 0 3 −2 | 4.2583 | 20.84 | 2 | 145.3 | 10.6 | 28.9 | 21.3 |
| 1 2 −2 | 4.1273 | 21.51 | 2 | 170.7 | 13.7 | 36.4 | 31.7 |
| 1 1 −3 | 4.0402 | 21.98 | 2 | 134.5 | 8.2 | 26.5 | 16.2 |
| 1 −3 2 | 3.9090 | 22.73 | 2 | 134.3 | 7.6 | 29.6 | 18.9 |
| −1 3 2 | 3.8582 | 23.03 | 2 | 232.1 | 22.0 | 49.4 | 51.1 |
| 1 2 2 | 3.8398 | 23.15 | 2 | 221.4 | 19.8 | 50.2 | 52.3 |
| −1 2 3 | 3.8355 | 23.17 | 2 | 182.5 | 13.4 | 35.5 | 26.1 |
| 1 −2 3 | 3.8172 | 23.28 | 2 | 214.2 | 18.3 | 40.5 | 33.7 |
| 1 1 3 | 3.7349 | 23.80 | 2 | 233.1 | 20.7 | 45.9 | 41.5 |
| 0 1 4 | 3.6710 | 24.23 | 2 | 274.8 | 27.8 | 53.7 | 54.9 |
| 0 3 −3 | 3.6616 | 24.29 | 2 | 276.5 | 28.0 | 60.2 | 68.8 |
| 0 4 −1 | 3.6295 | 24.51 | 2 | 270.6 | 26.3 | 53.3 | 52.9 |
| 2 −1 0 | 3.6199 | 24.57 | 2 | 271.8 | 26.4 | 62.9 | 73.3 |
| −2 1 1 | 3.5650 | 24.96 | 2 | 178.9 | 11.1 | 39.1 | 27.6 |
| 0 2 −4 | 3.5020 | 25.41 | 2 | 301.2 | 30.2 | 59.7 | 61.9 |
| 2 −2 0 | 3.4890 | 25.51 | 2 | 196.6 | 12.8 | 33.5 | 19.3 |
| 1 0 −4 | 3.4802 | 25.58 | 2 | 285.2 | 26.7 | 53.5 | 49.2 |
| 0 3 3 | 3.4430 | 25.86 | 2 | 188.8 | 11.4 | 41.8 | 29.3 |
| 1 3 −2 | 3.4359 | 25.91 | 2 | 175.7 | 9.9 | 33.7 | 19.0 |
| −2 2 1 | 3.4288 | 25.97 | 2 | 176.7 | 9.9 | 31.9 | 17.0 |
| 2 0 1 | 3.4038 | 26.16 | 2 | 208.2 | 13.6 | 44.4 | 32.4 |
| −1 3 3 | 3.3580 | 26.52 | 2 | 265.6 | 21.5 | 56.3 | 50.8 |
| 1 1 −4 | 3.3517 | 26.57 | 2 | 242.4 | 17.8 | 47.8 | 36.4 |
| 1 0 4 | 3.2947 | 27.04 | 2 | 300.8 | 26.4 | 59.7 | 55.0 |
| 1 −4 2 | 3.2850 | 27.12 | 2 | 293.5 | 25.0 | 59.9 | 55.1 |
| 2 1 −1 | 3.2682 | 27.27 | 2 | 160.8 | 7.4 | 36.1 | 19.8 |
| 2 −1 2 | 3.2131 | 27.74 | 2 | 159.1 | 7.0 | 35.9 | 18.9 |
| −1 2 4 | 3.2048 | 27.81 | 2 | 261.5 | 18.8 | 50.4 | 37.2 |
| −2 3 1 | 3.1517 | 28.29 | 2 | 185.0 | 9.1 | 35.7 | 18.0 |
| 2 0 2 | 3.1412 | 28.39 | 2 | 256.7 | 17.3 | 50.4 | 35.8 |
| 2 −2 2 | 3.1371 | 28.43 | 2 | 216.8 | 12.3 | 41.4 | 24.1 |
| 0 3 −4 | 3.1242 | 28.55 | 2 | 196.9 | 10.1 | 45.0 | 28.2 |
| 1 1 4 | 3.1171 | 28.61 | 2 | 200.0 | 10.4 | 39.9 | 22.1 |
| 1 3 −3 | 3.1166 | 28.62 | 2 | 194.7 | 9.8 | 38.7 | 20.8 |
| 2 1 −2 | 3.1109 | 28.67 | 2 | 277.4 | 19.8 | 62.1 | 53.3 |
| 1 2 −4 | 3.0904 | 28.87 | 2 | 231.0 | 13.6 | 43.8 | 26.2 |
| −2 3 2 | 2.9807 | 29.95 | 2 | 243.2 | 13.9 | 46.2 | 27.1 |
| 0 1 5 | 2.9792 | 29.97 | 2 | 279.9 | 18.4 | 57.2 | 41.5 |
| 1 −4 3 | 2.9780 | 29.98 | 2 | 205.5 | 9.9 | 42.3 | 22.7 |
| 2 2 0 | 2.9591 | 30.18 | 2 | 395.9 | 36.2 | 85.1 | 90.8 |
| 2 2 −1 | 2.9495 | 30.28 | 2 | 196.0 | 8.8 | 58.6 | 42.7 |
| 1 −3 4 | 2.9471 | 30.30 | 2 | 189.6 | 8.2 | 38.8 | 18.7 |
| 0 5 0 | 2.9435 | 30.34 | 2 | 167.1 | 6.4 | 38.8 | 18.7 |
| −2 2 3 | 2.9341 | 30.44 | 2 | 301.6 | 20.6 | 65.0 | 52.0 |
| 1 −5 1 | 2.9111 | 30.69 | 2 | 362.9 | 29.3 | 87.9 | 93.9 |
| 0 2 −5 | 2.9065 | 30.74 | 2 | 227.7 | 11.5 | 52.5 | 33.4 |
| 1 4 −2 | 2.8874 | 30.95 | 2 | 206.8 | 9.4 | 51.6 | 31.9 |
| −1 5 1 | 2.8743 | 31.09 | 2 | 306.8 | 20.4 | 66.4 | 52.2 |
| 2 −4 0 | 2.8686 | 31.15 | 2 | 259.8 | 14.6 | 72.0 | 61.2 |
| 2 2 1 | 2.8642 | 31.20 | 2 | 216.0 | 10.0 | 51.6 | 31.3 |
| 0 5 1 | 2.8590 | 31.26 | 2 | 212.2 | 9.6 | 39.5 | 18.3 |
| 1 2 4 | 2.8520 | 31.34 | 2 | 293.8 | 18.4 | 61.3 | 43.8 |
| 2 2 −2 | 2.8385 | 31.49 | 2 | 271.9 | 15.6 | 65.4 | 49.6 |
| 1 −5 2 | 2.7829 | 32.14 | 2 | 246.9 | 12.3 | 52.3 | 30.4 |
| 1 3 −4 | 2.7775 | 32.20 | 2 | 195.8 | 7.7 | 42.6 | 20.2 |
| 0 4 −4 | 2.7462 | 32.58 | 2 | 196.7 | 7.6 | 38.6 | 16.1 |
| −1 5 2 | 2.7196 | 32.91 | 2 | 286.4 | 15.7 | 64.1 | 43.9 |
| 2 −3 3 | 2.6976 | 33.18 | 2 | 172.1 | 5.6 | 40.5 | 17.2 |
| 0 5 2 | 2.6948 | 33.22 | 2 | 216.6 | 8.8 | 44.0 | 20.3 |
| −2 4 2 | 2.6925 | 33.25 | 2 | 190.3 | 6.8 | 47.7 | 23.8 |
| 2 2 2 | 2.6918 | 33.26 | 2 | 337.2 | 21.3 | 83.1 | 72.1 |
| 0 3 −5 | 2.6847 | 33.35 | 2 | 241.4 | 10.8 | 55.2 | 31.7 |
| 2 2 −3 | 2.6565 | 33.71 | 2 | 216.3 | 8.5 | 41.4 | 17.5 |
| −2 2 4 | 2.6320 | 34.04 | 2 | 205.5 | 7.5 | 44.6 | 19.9 |
| 0 4 4 | 2.5823 | 34.71 | 2 | 235.4 | 9.5 | 55.0 | 29.2 |
| 0 3 5 | 2.5398 | 35.31 | 2 | 227.8 | 8.5 | 45.5 | 19.4 |
| 1 5 0 | 2.5369 | 35.35 | 2 | 273.0 | 12.2 | 59.4 | 32.9 |
| −1 5 3 | 2.5175 | 35.63 | 2 | 175.8 | 5.0 | 44.8 | 18.5 |
| 1 4 3 | 2.5170 | 35.64 | 2 | 230.8 | 8.6 | 49.2 | 22.3 |
| 2 −5 1 | 2.5083 | 35.77 | 2 | 219.2 | 7.7 | 53.1 | 25.7 |
| 0 1 6 | 2.5034 | 35.84 | 2 | 237.7 | 9.0 | 61.7 | 34.7 |
| −2 5 1 | 2.5032 | 35.85 | 2 | 225.8 | 8.1 | 52.5 | 25.1 |
| 2 −4 3 | 2.4992 | 35.90 | 2 | 288.8 | 13.2 | 58.9 | 31.5 |
| 0 2 −6 | 2.4720 | 36.31 | 2 | 347.2 | 18.6 | 77.5 | 53.4 |
| 0 6 0 | 2.4529 | 36.60 | 2 | 199.7 | 6.1 | 43.3 | 16.4 |
| −2 5 2 | 2.4073 | 37.32 | 2 | 232.6 | 7.9 | 45.9 | 17.8 |
| 0 6 −2 | 2.3800 | 37.77 | 2 | 223.4 | 7.1 | 54.3 | 24.4 |
| 0 2 6 | 2.3791 | 37.78 | 2 | 189.8 | 5.1 | 46.1 | 17.6 |
| 1 0 6 | 2.3650 | 38.02 | 2 | 244.2 | 8.3 | 54.1 | 24.0 |
| 2 4 0 | 2.3210 | 38.77 | 2 | 243.1 | 7.9 | 52.2 | 21.5 |
| −3 3 1 | 2.3119 | 38.92 | 2 | 293.3 | 11.4 | 69.6 | 37.9 |
| −2 6 1 | 2.2200 | 40.61 | 2 | 273.9 | 9.1 | 67.6 | 33.2 |
| 0 1 −7 | 2.1964 | 41.06 | 2 | 215.0 | 5.4 | 49.7 | 17.6 |
| 2 4 2 | 2.1739 | 41.51 | 2 | 200.5 | 4.6 | 49.9 | 17.4 |
| 0 1 7 | 2.1573 | 41.84 | 2 | 236.5 | 6.3 | 70.1 | 33.9 |
| 0 2 −7 | 2.1451 | 42.09 | 2 | 272.7 | 8.3 | 65.0 | 28.8 |
| 3 −2 3 | 2.1359 | 42.28 | 2 | 222.6 | 5.5 | 50.8 | 17.4 |
| 3 −3 3 | 2.0914 | 43.22 | 2 | 222.6 | 5.2 | 52.1 | 17.6 |
| 2 4 −4 | 2.0637 | 43.83 | 2 | 262.1 | 7.0 | 58.6 | 21.8 |
| 3 3 −2 | 1.9485 | 46.57 | 2 | 193.9 | 3.3 | 57.8 | 19.1 |
| 2 3 5 | 1.9219 | 47.26 | 2 | 282.9 | 6.9 | 71.7 | 28.6 |
| 2 −4 6 | 1.9086 | 47.61 | 2 | 250.6 | 5.3 | 57.8 | 18.4 |
| −3 6 1 | 1.8990 | 47.86 | 2 | 263.6 | 5.8 | 63.6 | 22.1 |
| 1 −4 7 | 1.8987 | 47.87 | 2 | 344.4 | 9.9 | 83.8 | 38.3 |
| 3 3 −3 | 1.8924 | 48.04 | 2 | 272.6 | 6.1 | 70.8 | 27.1 |
| 1 7 −2 | 1.8863 | 48.21 | 2 | 262.0 | 5.6 | 65.3 | 23.0 |
| 2 5 −4 | 1.8824 | 48.31 | 2 | 231.4 | 4.4 | 69.2 | 25.7 |
| −3 6 2 | 1.8582 | 48.98 | 2 | 230.9 | 4.2 | 56.1 | 16.5 |
| 1 2 −8 | 1.8324 | 49.72 | 2 | 248.1 | 4.7 | 62.1 | 19.7 |
| 0 6 −6 | 1.8308 | 49.76 | 2 | 278.9 | 5.9 | 65.5 | 21.9 |
| 2 0 7 | 1.8170 | 50.17 | 2 | 285.1 | 6.1 | 77.1 | 30.0 |
| 2 6 1 | 1.8141 | 50.25 | 2 | 233.4 | 4.1 | 61.7 | 19.2 |
| 4 −2 0 | 1.8100 | 50.38 | 2 | 264.7 | 5.2 | 82.7 | 34.2 |
| −4 2 1 | 1.8084 | 50.42 | 2 | 389.6 | 11.2 | 102.4 | 52.4 |
| 2 −3 7 | 1.7989 | 50.71 | 2 | 278.1 | 5.7 | 74.0 | 27.1 |
| 3 3 3 | 1.7945 | 50.84 | 2 | 237.4 | 4.1 | 64.5 | 20.5 |
| 2 −7 4 | 1.7914 | 50.93 | 2 | 314.3 | 7.2 | 86.6 | 36.8 |
| 1 −8 3 | 1.7908 | 50.95 | 2 | 242.0 | 4.2 | 62.7 | 19.3 |
| 4 −2 1 | 1.7870 | 51.07 | 2 | 211.1 | 3.2 | 60.7 | 18.0 |
| 1 3 −8 | 1.7662 | 51.72 | 2 | 221.7 | 3.4 | 58.1 | 16.2 |
| −2 7 4 | 1.7598 | 51.92 | 2 | 279.9 | 5.4 | 74.3 | 26.3 |
| −2 8 2 | 1.7360 | 52.68 | 2 | 231.7 | 3.6 | 60.9 | 17.2 |
| 2 1 −8 | 1.7186 | 53.26 | 2 | 290.6 | 5.5 | 72.3 | 23.9 |
| 1 8 −2 | 1.6826 | 54.49 | 2 | 237.7 | 3.5 | 62.6 | 17.3 |
| −2 6 6 | 1.6790 | 54.62 | 2 | 298.3 | 5.5 | 82.1 | 29.6 |
| −2 7 5 | 1.6616 | 55.24 | 2 | 246.5 | 3.7 | 63.7 | 17.5 |
| 2 4 6 | 1.6559 | 55.44 | 2 | 211.5 | 2.7 | 61.8 | 16.4 |
| 2 0 8 | 1.6474 | 55.76 | 2 | 222.2 | 2.9 | 65.7 | 18.3 |
| −1 9 2 | 1.6179 | 56.87 | 2 | 235.2 | 3.1 | 63.1 | 16.4 |
| 2 −9 1 | 1.6153 | 56.96 | 2 | 259.8 | 3.8 | 66.9 | 18.4 |
| 2 −6 7 | 1.5847 | 58.17 | 2 | 239.9 | 3.1 | 69.8 | 19.4 |
| −2 6 7 | 1.5610 | 59.14 | 2 | 231.3 | 2.8 | 72.1 | 20.1 |
| 0 1 −10 | 1.5420 | 59.94 | 2 | 307.9 | 4.7 | 87.0 | 28.7 |
| 0 8 −6 | 1.5410 | 59.98 | 2 | 271.1 | 3.7 | 73.1 | 20.3 |
| 4 −1 5 | 1.5180 | 60.99 | 2 | 290.0 | 4.0 | 89.8 | 29.8 |
| 1 9 4 | 1.3845 | 67.61 | 2 | 274.2 | 2.9 | 82.2 | 21.6 |
| 4 0 −8 | 1.3480 | 69.70 | 2 | 247.8 | 2.2 | 76.6 | 18.0 |

## Ordering F1-16

DFT's static cell, in P1, has a = 7.193, b = 14.941 and c = 15.321 Å, with α = 92.3°, β = 92.1° and γ = 102.1°. The thermal strain comes from the learned potential's phonons in twelve strained cells. To first order it is the elastic compliance times Σ E·γ/V, where E is a mode's energy with its zero-point part, γ its Grüneisen tensor and V the volume. At 300 K that gives 1.09%, 0.95% and 0.74% along a, b and c. The cell then has a = 7.271, b = 15.082 and c = 15.433 Å, with α = 92.1°, β = 92.1° and γ = 102.0°, which is 2.9% larger in volume. The fractional coordinates are left as DFT's.

### Thermal motion

An atom of mass m has U = Σ E·e·e*/(m·ω²), averaged over the mesh's wave vectors and summed over the branches, where E is a mode's energy with its zero-point part and e the atom's part of its eigenvector. These come from the learned potential's harmonic phonons, on a mesh of 10×6×4. A finite mesh misses a little of the longest waves' motion. At 300 K the distinct sites have the following, in Å², with B = 8π²U for the mean.

| Element and Wyckoff letter | x | y | z | Least U | Middle | Greatest | Mean U | B |
| --- | --- | --- | --- | --- | --- | --- | --- | --- |
| S a | 0.6473 | 0.0109 | 0.8041 | 0.0212 | 0.0271 | 0.0399 | 0.0294 | 2.32 |
| S a | 0.3336 | 0.0555 | 0.2563 | 0.0229 | 0.0280 | 0.0632 | 0.0380 | 3.00 |
| S a | 0.5666 | 0.1606 | 0.9452 | 0.0215 | 0.0267 | 0.0340 | 0.0274 | 2.16 |
| S a | 0.3915 | 0.8310 | 0.0031 | 0.0237 | 0.0268 | 0.0673 | 0.0393 | 3.10 |
| S a | 0.6891 | 0.9630 | 0.3972 | 0.0170 | 0.0282 | 0.0333 | 0.0262 | 2.07 |
| S a | 0.1868 | 0.9455 | 0.6771 | 0.0213 | 0.0257 | 0.0447 | 0.0305 | 2.41 |
| S a | 0.3563 | 0.7554 | 0.6268 | 0.0183 | 0.0201 | 0.0314 | 0.0232 | 1.83 |
| S a | 0.4009 | 0.8286 | 0.5140 | 0.0179 | 0.0202 | 0.0246 | 0.0209 | 1.65 |
| S a | 0.4463 | 0.8816 | 0.1305 | 0.0203 | 0.0344 | 0.0828 | 0.0458 | 3.62 |
| S a | 0.5143 | 0.0974 | 0.5746 | 0.0208 | 0.0306 | 0.0310 | 0.0275 | 2.17 |
| S a | 0.6404 | 0.2174 | 0.0699 | 0.0250 | 0.0299 | 0.0408 | 0.0319 | 2.52 |
| S a | 0.5347 | 0.1531 | 0.4536 | 0.0235 | 0.0276 | 0.0441 | 0.0317 | 2.50 |
| S a | 0.3122 | 0.2776 | 0.7405 | 0.0190 | 0.0229 | 0.0529 | 0.0316 | 2.49 |
| S a | 0.9904 | 0.3560 | 0.1850 | 0.0252 | 0.0364 | 0.0769 | 0.0462 | 3.65 |
| S a | 0.2082 | 0.4510 | 0.8660 | 0.0217 | 0.0291 | 0.0582 | 0.0363 | 2.87 |
| S a | 0.0390 | 0.1399 | 0.9228 | 0.0216 | 0.0343 | 0.0370 | 0.0309 | 2.44 |
| S a | 0.3611 | 0.3050 | 0.3420 | 0.0244 | 0.0305 | 0.1280 | 0.0610 | 4.82 |
| S a | 0.7650 | 0.3690 | 0.6231 | 0.0194 | 0.0282 | 0.0450 | 0.0309 | 2.44 |
| S a | 0.0398 | 0.1166 | 0.5819 | 0.0231 | 0.0348 | 0.0522 | 0.0367 | 2.90 |
| S a | 0.0601 | 0.1851 | 0.4675 | 0.0212 | 0.0313 | 0.0714 | 0.0413 | 3.26 |
| S a | 0.1092 | 0.1914 | 0.0498 | 0.0222 | 0.0330 | 0.0429 | 0.0327 | 2.58 |
| S a | 0.1913 | 0.4680 | 0.5332 | 0.0186 | 0.0242 | 0.0282 | 0.0236 | 1.87 |
| S a | 0.2846 | 0.5103 | 0.9892 | 0.0214 | 0.0319 | 0.0613 | 0.0382 | 3.02 |
| S a | 0.3560 | 0.6135 | 0.3305 | 0.0193 | 0.0224 | 0.0461 | 0.0292 | 2.31 |
| S a | 0.0761 | 0.7523 | 0.8464 | 0.0249 | 0.0489 | 0.0495 | 0.0411 | 3.24 |
| S a | 0.6083 | 0.6111 | 0.1299 | 0.0214 | 0.0492 | 0.0547 | 0.0418 | 3.30 |
| S a | 0.9200 | 0.8719 | 0.0043 | 0.0216 | 0.0295 | 0.0363 | 0.0291 | 2.30 |
| S a | 0.6805 | 0.4185 | 0.8556 | 0.0223 | 0.0260 | 0.0351 | 0.0278 | 2.19 |
| S a | 0.1113 | 0.7704 | 0.2986 | 0.0178 | 0.0276 | 0.0435 | 0.0296 | 2.34 |
| S a | 0.5222 | 0.5801 | 0.7104 | 0.0172 | 0.0232 | 0.0337 | 0.0247 | 1.95 |
| S a | 0.7587 | 0.5143 | 0.4721 | 0.0180 | 0.0220 | 0.0320 | 0.0240 | 1.89 |
| S a | 0.8516 | 0.5648 | 0.3552 | 0.0214 | 0.0223 | 0.0512 | 0.0316 | 2.50 |
| S a | 0.7481 | 0.4750 | 0.9807 | 0.0203 | 0.0288 | 0.0391 | 0.0294 | 2.32 |
| S a | 0.8260 | 0.7404 | 0.6189 | 0.0194 | 0.0212 | 0.0322 | 0.0243 | 1.92 |
| S a | 0.9784 | 0.9201 | 0.1326 | 0.0244 | 0.0312 | 0.0437 | 0.0331 | 2.62 |
| S a | 0.8770 | 0.8028 | 0.5023 | 0.0198 | 0.0255 | 0.0276 | 0.0243 | 1.92 |
| K a | 0.2377 | 0.9727 | 0.8770 | 0.0248 | 0.0333 | 0.0388 | 0.0323 | 2.55 |
| K a | 0.8126 | 0.2227 | 0.7524 | 0.0249 | 0.0727 | 0.0943 | 0.0640 | 5.05 |
| K a | 0.4746 | 0.3901 | 0.1512 | 0.0339 | 0.0450 | 0.1117 | 0.0635 | 5.02 |
| K a | 0.6820 | 0.7757 | 0.2834 | 0.0267 | 0.0432 | 0.0563 | 0.0421 | 3.32 |
| As a | 0.2883 | 0.0024 | 0.1231 | 0.0192 | 0.0299 | 0.0522 | 0.0338 | 2.67 |
| As a | 0.2147 | 0.0053 | 0.5489 | 0.0204 | 0.0235 | 0.0280 | 0.0240 | 1.89 |
| As a | 0.7066 | 0.9165 | 0.5297 | 0.0175 | 0.0192 | 0.0255 | 0.0208 | 1.64 |
| As a | 0.7441 | 0.0482 | 0.9427 | 0.0222 | 0.0247 | 0.0272 | 0.0247 | 1.95 |
| As a | 0.9379 | 0.3093 | 0.0502 | 0.0239 | 0.0260 | 0.0404 | 0.0301 | 2.38 |
| As a | 0.8916 | 0.3865 | 0.4940 | 0.0182 | 0.0207 | 0.0274 | 0.0221 | 1.75 |
| As a | 0.3695 | 0.2655 | 0.4805 | 0.0180 | 0.0248 | 0.0359 | 0.0262 | 2.07 |
| As a | 0.3762 | 0.3366 | 0.8743 | 0.0180 | 0.0267 | 0.0411 | 0.0286 | 2.26 |
| As a | 0.5926 | 0.5972 | 0.9894 | 0.0270 | 0.0297 | 0.0383 | 0.0317 | 2.50 |
| As a | 0.5307 | 0.6494 | 0.5845 | 0.0178 | 0.0240 | 0.0243 | 0.0220 | 1.74 |
| As a | 0.1293 | 0.6718 | 0.4009 | 0.0186 | 0.0227 | 0.0265 | 0.0226 | 1.78 |
| As a | 0.0768 | 0.7505 | 0.9868 | 0.0287 | 0.0342 | 0.0447 | 0.0359 | 2.83 |
| Rb a | 0.8751 | 0.1269 | 0.2566 | 0.0335 | 0.0739 | 0.0778 | 0.0617 | 4.87 |
| Rb a | 0.0127 | 0.5701 | 0.7030 | 0.0248 | 0.0309 | 0.0431 | 0.0329 | 2.60 |
| Rb a | 0.6063 | 0.7773 | 0.8221 | 0.0227 | 0.0377 | 0.0423 | 0.0343 | 2.70 |
| Rb a | 0.0733 | 0.5895 | 0.1573 | 0.0246 | 0.0370 | 0.0503 | 0.0373 | 2.95 |
| Ag a | 0.8869 | 0.9756 | 0.7142 | 0.0215 | 0.0434 | 0.0966 | 0.0538 | 4.25 |
| Ag a | 0.3461 | 0.9113 | 0.3420 | 0.0285 | 0.0316 | 0.0537 | 0.0379 | 2.99 |
| Hg a | 0.4237 | 0.4129 | 0.6466 | 0.0199 | 0.0307 | 0.0447 | 0.0318 | 2.51 |
| Hg a | 0.3446 | 0.4622 | 0.3745 | 0.0220 | 0.0347 | 0.0456 | 0.0341 | 2.69 |

| T (K) | Mean U of S | Mean U of K | Mean U of As | Mean U of Rb | Mean U of Ag | Mean U of Hg |
| --- | --- | --- | --- | --- | --- | --- |
| 0 | 0.0041 | 0.0058 | 0.0027 | 0.0038 | 0.0035 | 0.0022 |
| 100 | 0.0118 | 0.0177 | 0.0094 | 0.0143 | 0.0156 | 0.0111 |
| 200 | 0.0220 | 0.0339 | 0.0181 | 0.0278 | 0.0307 | 0.0220 |
| 300 | 0.0325 | 0.0505 | 0.0269 | 0.0416 | 0.0459 | 0.0329 |
| 400 | 0.0431 | 0.0671 | 0.0357 | 0.0553 | 0.0611 | 0.0439 |
| 600 | 0.0645 | 0.1004 | 0.0535 | 0.0829 | 0.0916 | 0.0657 |
| 900 | 0.0965 | 0.1505 | 0.0801 | 0.1243 | 0.1373 | 0.0986 |

### The strongest X-ray line, worked through

For 0 0 1, d = 15.4074 Å, so 2θ = 5.73° and sin θ/λ = 0.0325 per Å. Each element's sum is over its atoms in the calculated cell of 60, and holds their phases and thermal factors.

| Element | f (electrons) | Sum, real part | Imaginary part |
| --- | --- | --- | --- |
| S | 15.78 | −1.039 | −0.884 |
| K | 18.63 | 1.100 | 0.092 |
| As | 32.68 | −0.302 | −0.453 |
| Rb | 36.53 | 0.654 | −0.022 |
| Ag | 46.63 | −0.767 | −0.134 |
| Hg | 79.50 | −1.306 | −0.088 |

Adding f times each sum gives |F| = 128.2 electrons. The line's strength is |F|² times the number of equivalent reflections, 2, times the Lorentz and polarisation factor (1 + cos²2θ)/(sin²θ·cos θ) = 797.2. Neutrons have the same form without the factor 1 + cos²2θ.

### Lines

From 2θ = 3.1° to 70°, 1050 distinct reflections reach 1% of the strongest for X-rays or for neutrons. These are the 150 strongest. Reflections that overlap are listed apart.

| h k l | d (Å) | 2θ (°) | Equivalents | X-ray F (electrons) | X-ray strength (strongest = 100) | Neutron F (fm) | Neutron strength (strongest = 100) |
| --- | --- | --- | --- | --- | --- | --- | --- |
| 0 0 1 | 15.4074 | 5.73 | 2 | 128.2 | 100.0 | 18.8 | 100.0 |
| 0 1 0 | 14.7402 | 5.99 | 2 | 60.8 | 20.6 | 12.6 | 41.3 |
| 0 1 1 | 10.4201 | 8.48 | 2 | 75.5 | 15.8 | 12.1 | 18.9 |
| 0 0 2 | 7.7037 | 11.48 | 2 | 126.4 | 24.0 | 30.6 | 66.3 |
| 0 2 0 | 7.3701 | 12.00 | 2 | 186.3 | 47.7 | 26.0 | 43.9 |
| 1 0 0 | 7.1064 | 12.45 | 2 | 136.7 | 23.9 | 21.8 | 28.5 |
| 1 −1 0 | 6.9982 | 12.64 | 2 | 115.1 | 16.4 | 18.0 | 18.9 |
| 1 0 −1 | 6.5667 | 13.47 | 2 | 220.0 | 52.6 | 37.7 | 73.3 |
| 0 2 1 | 6.5355 | 13.54 | 2 | 142.5 | 21.9 | 24.0 | 29.3 |
| −1 1 1 | 6.4279 | 13.77 | 2 | 165.5 | 28.5 | 27.0 | 35.9 |
| 1 −1 1 | 6.3170 | 14.01 | 2 | 134.5 | 18.2 | 21.2 | 21.5 |
| 1 1 0 | 5.9350 | 14.91 | 2 | 124.1 | 13.6 | 19.0 | 15.3 |
| 1 −2 0 | 5.7505 | 15.40 | 2 | 141.5 | 16.6 | 23.1 | 21.2 |
| 1 1 −1 | 5.6448 | 15.69 | 2 | 132.7 | 14.0 | 21.7 | 17.9 |
| −1 2 1 | 5.3901 | 16.43 | 2 | 120.2 | 10.5 | 21.6 | 16.2 |
| 1 −2 1 | 5.3849 | 16.45 | 2 | 119.5 | 10.3 | 24.9 | 21.6 |
| 1 1 −2 | 4.8336 | 18.34 | 2 | 92.1 | 4.9 | 25.1 | 17.7 |
| 0 1 3 | 4.7836 | 18.53 | 2 | 172.4 | 16.8 | 39.3 | 42.5 |
| 1 2 0 | 4.6533 | 19.06 | 2 | 166.0 | 14.7 | 28.8 | 21.6 |
| 1 −2 2 | 4.6049 | 19.26 | 2 | 183.2 | 17.5 | 35.4 | 32.1 |
| 1 1 2 | 4.5798 | 19.37 | 2 | 171.9 | 15.3 | 36.3 | 33.2 |
| 1 2 1 | 4.3849 | 20.24 | 2 | 162.1 | 12.4 | 27.9 | 18.0 |
| 0 3 −2 | 4.2295 | 20.99 | 2 | 158.7 | 11.0 | 31.7 | 21.7 |
| 1 2 −2 | 4.0891 | 21.72 | 2 | 180.2 | 13.2 | 37.9 | 29.1 |
| 1 1 −3 | 3.9953 | 22.23 | 2 | 142.8 | 7.9 | 28.4 | 15.5 |
| 1 −3 2 | 3.9105 | 22.72 | 2 | 129.9 | 6.3 | 29.0 | 15.6 |
| 1 2 2 | 3.8848 | 22.87 | 2 | 218.1 | 17.4 | 49.9 | 45.5 |
| −1 3 2 | 3.8680 | 22.97 | 2 | 262.4 | 25.0 | 55.6 | 56.0 |
| −1 2 3 | 3.8334 | 23.18 | 2 | 232.8 | 19.3 | 46.0 | 37.6 |
| 1 −2 3 | 3.8277 | 23.22 | 2 | 194.8 | 13.5 | 36.5 | 23.6 |
| 1 1 3 | 3.7807 | 23.51 | 2 | 265.3 | 24.3 | 52.5 | 47.7 |
| 0 1 4 | 3.6865 | 24.12 | 2 | 240.9 | 19.0 | 47.1 | 36.5 |
| 0 3 −3 | 3.6326 | 24.48 | 2 | 299.7 | 28.5 | 65.4 | 68.4 |
| 2 −1 0 | 3.6312 | 24.49 | 2 | 305.2 | 29.6 | 69.8 | 77.9 |
| 0 4 −1 | 3.6209 | 24.57 | 2 | 260.7 | 21.4 | 52.0 | 43.1 |
| −2 1 1 | 3.5624 | 24.98 | 2 | 136.7 | 5.7 | 30.3 | 14.1 |
| 2 −2 0 | 3.4991 | 25.43 | 2 | 222.6 | 14.5 | 38.9 | 22.5 |
| 2 0 −1 | 3.4970 | 25.45 | 2 | 215.6 | 13.6 | 37.8 | 21.3 |
| 0 2 −4 | 3.4784 | 25.59 | 2 | 292.7 | 24.8 | 58.1 | 49.7 |
| 0 3 3 | 3.4734 | 25.63 | 2 | 178.4 | 9.2 | 38.4 | 21.7 |
| 1 0 −4 | 3.4522 | 25.79 | 2 | 239.2 | 16.3 | 43.4 | 27.3 |
| 2 0 1 | 3.4286 | 25.97 | 2 | 170.4 | 8.1 | 36.5 | 19.1 |
| 1 3 −2 | 3.4097 | 26.11 | 2 | 209.0 | 12.1 | 40.7 | 23.4 |
| −1 3 3 | 3.3660 | 26.46 | 2 | 234.1 | 14.8 | 50.3 | 34.9 |
| 1 0 4 | 3.3242 | 26.80 | 2 | 335.4 | 29.5 | 67.1 | 60.7 |
| 1 1 −4 | 3.3165 | 26.86 | 2 | 201.0 | 10.6 | 39.7 | 21.1 |
| 1 −4 2 | 3.2820 | 27.15 | 2 | 286.8 | 21.0 | 58.4 | 44.8 |
| 0 4 2 | 3.2677 | 27.27 | 2 | 141.9 | 5.1 | 33.9 | 15.0 |
| 2 1 −1 | 3.2625 | 27.31 | 2 | 204.9 | 10.6 | 45.1 | 26.5 |
| 2 −1 2 | 3.2411 | 27.50 | 2 | 174.8 | 7.6 | 38.7 | 19.3 |
| −1 2 4 | 3.2025 | 27.84 | 2 | 273.2 | 18.1 | 52.3 | 34.2 |
| 2 0 2 | 3.1726 | 28.10 | 2 | 243.4 | 14.0 | 47.2 | 27.4 |
| 2 −2 2 | 3.1585 | 28.23 | 2 | 245.2 | 14.1 | 47.8 | 27.9 |
| −2 3 1 | 3.1549 | 28.26 | 2 | 180.5 | 7.6 | 34.8 | 14.7 |
| 1 1 4 | 3.1518 | 28.29 | 2 | 236.2 | 13.1 | 48.1 | 28.2 |
| 2 1 −2 | 3.0928 | 28.84 | 2 | 278.8 | 17.4 | 62.5 | 45.8 |
| 1 3 −3 | 3.0851 | 28.92 | 2 | 233.6 | 12.2 | 46.7 | 25.4 |
| 1 2 −4 | 3.0553 | 29.21 | 2 | 230.3 | 11.6 | 43.6 | 21.7 |
| 1 4 0 | 3.0236 | 29.52 | 2 | 180.2 | 6.9 | 35.5 | 14.1 |
| 0 1 5 | 2.9895 | 29.86 | 2 | 292.2 | 17.8 | 59.9 | 39.4 |
| −2 3 2 | 2.9796 | 29.97 | 2 | 193.9 | 7.8 | 36.3 | 14.4 |
| 1 −4 3 | 2.9729 | 30.03 | 2 | 218.0 | 9.8 | 44.9 | 21.9 |
| 2 2 0 | 2.9675 | 30.09 | 2 | 423.9 | 36.8 | 93.1 | 93.8 |
| 0 3 4 | 2.9674 | 30.09 | 2 | 166.6 | 5.7 | 42.1 | 19.2 |
| 2 −3 2 | 2.9554 | 30.22 | 2 | 158.2 | 5.1 | 36.9 | 14.6 |
| 0 5 0 | 2.9480 | 30.29 | 2 | 174.5 | 6.2 | 41.1 | 18.0 |
| 2 2 −1 | 2.9446 | 30.33 | 2 | 154.8 | 4.8 | 48.8 | 25.3 |
| −2 2 3 | 2.9234 | 30.56 | 2 | 277.5 | 15.3 | 59.7 | 37.5 |
| 1 −5 1 | 2.9112 | 30.69 | 2 | 309.5 | 18.8 | 75.9 | 60.0 |
| 0 2 −5 | 2.8895 | 30.92 | 2 | 285.2 | 15.7 | 65.6 | 44.2 |
| 1 2 4 | 2.8863 | 30.96 | 2 | 313.6 | 19.0 | 64.9 | 43.2 |
| 2 2 1 | 2.8842 | 30.98 | 2 | 162.3 | 5.1 | 39.6 | 16.0 |
| −1 5 1 | 2.8832 | 30.99 | 2 | 298.9 | 17.2 | 64.9 | 43.1 |
| 2 −4 0 | 2.8753 | 31.08 | 2 | 237.6 | 10.8 | 66.4 | 44.8 |
| 0 5 1 | 2.8718 | 31.12 | 2 | 209.8 | 8.4 | 39.0 | 15.4 |
| 1 4 −2 | 2.8697 | 31.14 | 2 | 176.5 | 5.9 | 45.7 | 21.2 |
| 2 2 −2 | 2.8224 | 31.68 | 2 | 227.9 | 9.5 | 56.3 | 31.1 |
| 1 −5 2 | 2.7790 | 32.18 | 2 | 274.6 | 13.4 | 57.7 | 31.8 |
| 1 3 −4 | 2.7467 | 32.57 | 2 | 213.3 | 7.9 | 47.0 | 20.6 |
| −1 5 2 | 2.7309 | 32.77 | 2 | 251.0 | 10.7 | 56.6 | 29.5 |
| 2 2 2 | 2.7188 | 32.92 | 2 | 353.6 | 21.1 | 86.8 | 69.0 |
| 0 5 2 | 2.7130 | 32.99 | 2 | 244.3 | 10.0 | 48.7 | 21.6 |
| −2 4 2 | 2.6951 | 33.22 | 2 | 226.9 | 8.5 | 55.9 | 28.1 |
| 0 3 −5 | 2.6649 | 33.60 | 2 | 223.2 | 8.0 | 51.2 | 23.1 |
| −2 2 4 | 2.6203 | 34.19 | 2 | 222.2 | 7.7 | 48.3 | 19.9 |
| 2 3 −1 | 2.6178 | 34.23 | 2 | 194.1 | 5.9 | 46.8 | 18.6 |
| 0 4 4 | 2.6050 | 34.40 | 2 | 222.2 | 7.6 | 50.7 | 21.7 |
| 0 0 6 | 2.5679 | 34.91 | 2 | 191.7 | 5.5 | 41.4 | 14.0 |
| 0 3 5 | 2.5594 | 35.03 | 2 | 237.5 | 8.3 | 47.3 | 18.2 |
| 2 −5 0 | 2.5448 | 35.24 | 2 | 193.0 | 5.4 | 48.7 | 19.1 |
| 1 4 3 | 2.5440 | 35.25 | 2 | 237.8 | 8.2 | 50.6 | 20.6 |
| 1 5 0 | 2.5417 | 35.28 | 2 | 263.6 | 10.1 | 57.6 | 26.7 |
| −1 5 3 | 2.5294 | 35.46 | 2 | 181.3 | 4.7 | 45.0 | 16.1 |
| 2 −5 1 | 2.5134 | 35.69 | 2 | 228.7 | 7.4 | 55.1 | 23.9 |
| 0 1 6 | 2.5108 | 35.73 | 2 | 232.0 | 7.6 | 60.3 | 28.6 |
| −2 5 1 | 2.5082 | 35.77 | 2 | 281.6 | 11.2 | 66.3 | 34.5 |
| 2 −4 3 | 2.5072 | 35.78 | 2 | 282.2 | 11.2 | 58.0 | 26.3 |
| 0 2 −6 | 2.4594 | 36.50 | 2 | 346.4 | 16.2 | 77.7 | 45.6 |
| 2 3 2 | 2.4466 | 36.70 | 2 | 213.0 | 6.0 | 49.8 | 18.6 |
| −2 5 2 | 2.4118 | 37.25 | 2 | 236.4 | 7.2 | 47.1 | 16.2 |
| 1 0 6 | 2.3810 | 37.75 | 2 | 223.3 | 6.2 | 49.1 | 17.1 |
| 0 6 −2 | 2.3716 | 37.91 | 2 | 237.9 | 7.0 | 57.2 | 23.1 |
| 2 4 0 | 2.3266 | 38.67 | 2 | 242.6 | 7.0 | 52.8 | 19.0 |
| 0 3 −6 | 2.3189 | 38.80 | 2 | 190.5 | 4.3 | 46.4 | 14.6 |
| −3 3 1 | 2.3144 | 38.88 | 2 | 209.7 | 5.2 | 51.1 | 17.6 |
| 2 1 −5 | 2.3132 | 38.90 | 2 | 200.9 | 4.7 | 46.8 | 14.7 |
| −2 6 1 | 2.2250 | 40.51 | 2 | 262.5 | 7.4 | 64.4 | 26.0 |
| 2 4 2 | 2.1924 | 41.14 | 2 | 204.5 | 4.3 | 52.1 | 16.5 |
| 0 1 7 | 2.1628 | 41.73 | 2 | 238.7 | 5.7 | 69.0 | 28.3 |
| 3 1 2 | 2.1449 | 42.09 | 2 | 206.9 | 4.2 | 49.0 | 14.1 |
| −3 4 2 | 2.1364 | 42.27 | 2 | 228.2 | 5.1 | 51.7 | 15.5 |
| 0 2 −7 | 2.1354 | 42.29 | 2 | 307.0 | 9.2 | 73.2 | 31.1 |
| 0 7 −1 | 2.0990 | 43.06 | 2 | 236.5 | 5.2 | 57.3 | 18.5 |
| 2 4 −4 | 2.0446 | 44.27 | 2 | 244.4 | 5.2 | 54.2 | 15.7 |
| 3 −1 4 | 2.0139 | 44.98 | 2 | 220.3 | 4.1 | 54.0 | 15.2 |
| 2 3 5 | 1.9462 | 46.63 | 2 | 253.6 | 5.0 | 63.4 | 19.7 |
| 2 −4 6 | 1.9138 | 47.47 | 2 | 274.2 | 5.6 | 64.9 | 20.0 |
| −3 6 1 | 1.9025 | 47.77 | 2 | 238.6 | 4.2 | 57.3 | 15.4 |
| 1 −4 7 | 1.8945 | 47.98 | 2 | 307.5 | 6.9 | 75.7 | 26.7 |
| −2 2 7 | 1.8828 | 48.30 | 2 | 208.0 | 3.1 | 59.5 | 16.3 |
| 3 3 −3 | 1.8816 | 48.33 | 2 | 312.9 | 7.0 | 79.8 | 29.3 |
| 1 7 −2 | 1.8801 | 48.37 | 2 | 236.5 | 4.0 | 58.1 | 15.5 |
| 2 1 −7 | 1.8768 | 48.46 | 2 | 248.9 | 4.4 | 66.4 | 20.2 |
| 2 5 −4 | 1.8665 | 48.75 | 2 | 235.6 | 3.9 | 71.0 | 22.9 |
| −3 6 2 | 1.8608 | 48.91 | 2 | 243.2 | 4.1 | 58.9 | 15.7 |
| 2 0 7 | 1.8345 | 49.66 | 2 | 297.4 | 6.0 | 79.9 | 28.1 |
| 1 2 −8 | 1.8171 | 50.17 | 2 | 230.0 | 3.5 | 57.8 | 14.5 |
| 0 6 −6 | 1.8163 | 50.19 | 2 | 282.6 | 5.3 | 66.4 | 19.1 |
| 4 −2 0 | 1.8156 | 50.21 | 2 | 334.8 | 7.4 | 101.5 | 44.5 |
| 3 3 3 | 1.8125 | 50.30 | 2 | 222.2 | 3.2 | 59.3 | 15.1 |
| −4 2 1 | 1.8105 | 50.36 | 2 | 337.2 | 7.4 | 87.9 | 33.2 |
| 2 −3 7 | 1.8067 | 50.47 | 2 | 249.1 | 4.0 | 66.8 | 19.1 |
| 2 −7 4 | 1.7907 | 50.96 | 2 | 315.5 | 6.3 | 86.5 | 31.5 |
| 2 1 7 | 1.7889 | 51.01 | 2 | 243.1 | 3.8 | 59.6 | 14.9 |
| −4 2 2 | 1.7812 | 51.25 | 2 | 224.3 | 3.2 | 62.7 | 16.4 |
| −2 7 4 | 1.7656 | 51.73 | 2 | 269.6 | 4.5 | 72.5 | 21.6 |
| 0 2 −9 | 1.6843 | 54.43 | 2 | 208.9 | 2.4 | 63.0 | 15.0 |
| −2 6 6 | 1.6830 | 54.48 | 2 | 336.7 | 6.2 | 93.1 | 32.8 |
| 1 8 −2 | 1.6781 | 54.65 | 2 | 257.7 | 3.6 | 68.5 | 17.6 |
| 2 4 6 | 1.6766 | 54.70 | 2 | 268.8 | 3.9 | 78.1 | 22.9 |
| −2 7 5 | 1.6671 | 55.04 | 2 | 253.7 | 3.4 | 66.3 | 16.3 |
| 2 0 8 | 1.6621 | 55.22 | 2 | 246.4 | 3.2 | 72.2 | 19.3 |
| 2 −9 1 | 1.6168 | 56.91 | 2 | 287.9 | 4.1 | 73.4 | 19.0 |
| 2 7 −3 | 1.6112 | 57.12 | 2 | 238.7 | 2.8 | 67.6 | 16.0 |
| 1 6 −7 | 1.5942 | 57.79 | 2 | 264.5 | 3.4 | 67.9 | 15.9 |
| 2 −6 7 | 1.5843 | 58.18 | 2 | 223.3 | 2.4 | 66.0 | 14.8 |
| −2 6 7 | 1.5645 | 58.99 | 2 | 241.8 | 2.7 | 74.3 | 18.4 |
| 0 1 −10 | 1.5395 | 60.05 | 2 | 289.4 | 3.7 | 83.0 | 22.4 |
| 4 −1 5 | 1.5334 | 60.31 | 2 | 281.4 | 3.4 | 86.3 | 24.0 |
| 1 9 4 | 1.3957 | 67.00 | 2 | 269.9 | 2.5 | 80.7 | 18.0 |

## Limits

As a test, six supercells were drawn from the harmonic phonons' own distribution of displacements, with zero-point motion. This is the rms force that the harmonic constants miss in them, as a share of the whole, at the first of 100, 300 and 600 K where it passes 40%. The test's supercell is smaller than the phonons', and has harmonic constants of its own. A large share need not shift an element's mean frequency much.

| T (K) | All atoms of ordering F1-1 | S | K | As | Rb | Ag | Hg |
| --- | --- | --- | --- | --- | --- | --- | --- |
| 300 | 35% | 30% | 44% | 35% | 52% | 78% | 40% |
| 600 | 50% | 43% | 63% | 51% | 59% | 87% | 59% |

| T (K) | All atoms of ordering F1-16 | S | K | As | Rb | Ag | Hg |
| --- | --- | --- | --- | --- | --- | --- | --- |
| 300 | 32% | 32% | 48% | 29% | 54% | 45% | 35% |
| 600 | 44% | 43% | 61% | 41% | 57% | 69% | 52% |

Texture, absorption, anomalous scattering and diffuse scattering are left out. Each ordering is periodic, so lines that come only from its order would be weaker, broader or absent in a disordered sample. Neutrons are strongly absorbed by natural Hg, and that absorption is left out. In ordering F1-1 50% of the rms force at 600 K isn't harmonic, so its values at that temperature and above are rough. For Ag in ordering F1-1 78% of the rms force isn't harmonic at 300 K, so that element's motion is rough from there. In ordering F1-16 44% of the rms force at 600 K isn't harmonic, so its values at that temperature and above are rough. For Rb in ordering F1-16 54% of the rms force isn't harmonic at 300 K, so that element's motion is rough from there. No separate long-range electric term is added to the phonons, so the splitting of longitudinal from transverse optical modes is missing at Γ and rough near it.
